# Piezoelectricity, polarisation and second harmonics: Nb5Ag3Cl28, polymorph S2

The nominal charges in Nb5Ag3Cl28 are Nb +5, Ag +1 and Cl -1.

## Strained cells

The point group 1 has no inversion centre, so a strain can polarise the crystal. The relaxed cell was strained in each of the six ways, in both senses, with the atoms held at their fractional places. Each cell gave its polarisation as a Berry phase, its stress and its forces, in r²SCAN+rVV10 in our DFT code, on a mesh of 6×3×3 k-points. Shears are engineering strains, and a positive stress is a tension. The phases are along the cell's three vectors, in cycles, and only their changes mean anything. For each cell our DFT code printed the axis, the mesh, and the electronic, ionic and total phases, and returned the stress in GPa, as xx, yy, zz, yz, xz and xy, and the forces in eV/Å:

```
strain xx +1%
b1 6×3×3 0.20491335 165.24577213 165.45068547
b2 6×3×3 -0.77768849 153.88402299 153.10633449
b3 6×3×3 -0.23448308 152.10825794 151.87377485
stress 1.0733 0.4300 0.4367 0.0456 0.1220 0.0861
Cl1 0.01218 -0.03019 0.02690
Cl2 0.07553 -0.08650 -0.01370
Cl3 0.06248 0.02485 -0.06956
Cl4 -0.07050 0.06027 0.00067
Cl5 0.21542 0.07985 0.08266
Cl6 -0.12465 -0.03889 -0.02951
Cl7 -0.08166 -0.02355 0.08652
Cl8 0.21095 0.08929 0.07722
Cl9 0.02221 -0.02787 0.04113
Cl10 0.08474 -0.05528 -0.00565
Cl11 0.11670 0.03981 0.02350
Cl12 0.07282 -0.08534 -0.00098
Cl13 0.08019 0.02959 -0.07304
Cl14 -0.08101 0.09100 0.01275
Cl15 -0.07790 0.04918 0.01259
Cl16 0.00372 0.03128 -0.03134
Cl17 0.07572 -0.07081 -0.00453
Cl18 -0.06414 -0.02428 0.07207
Cl19 -0.23349 -0.06755 -0.08345
Cl20 -0.08554 0.05157 0.01762
Cl21 -0.18919 -0.07017 -0.06517
Cl22 0.22029 0.03962 0.10559
Cl23 -0.21006 -0.03245 -0.10779
Cl24 0.08508 -0.01960 -0.02716
Cl25 0.11417 0.05653 0.04419
Cl26 -0.20185 -0.07982 -0.08312
Cl27 0.05838 0.02617 -0.06270
Cl28 -0.08804 0.01306 0.03644
Nb1 0.06126 0.04143 0.01139
Nb2 0.00364 0.00738 -0.01448
Nb3 -0.03137 -0.02883 -0.00761
Nb4 -0.06696 -0.04213 -0.03633
Nb5 0.08105 0.05177 0.03936
Ag1 -0.03997 -0.00095 0.01853
Ag2 -0.02984 -0.00516 0.01702
Ag3 0.01964 0.00671 -0.01003

strain xx -1%
b1 6×3×3 0.20318595 165.24577213 165.44895808
b2 6×3×3 -0.77867617 153.88402299 153.10534681
b3 6×3×3 -0.23303062 152.10825794 151.87522731
stress -1.1421 -0.4629 -0.4656 -0.0585 -0.1388 -0.1003
Cl1 -0.02005 0.03410 -0.02127
Cl2 -0.07796 0.08843 0.01562
Cl3 -0.06098 -0.02246 0.06740
Cl4 0.07486 -0.06431 -0.00037
Cl5 -0.22587 -0.08570 -0.09092
Cl6 0.13571 0.04035 0.03714
Cl7 0.08061 0.02478 -0.08660
Cl8 -0.21925 -0.09894 -0.08273
Cl9 -0.03166 0.02895 -0.04056
Cl10 -0.08717 0.05586 0.00640
Cl11 -0.12687 -0.04317 -0.02691
Cl12 -0.07270 0.08374 0.00037
Cl13 -0.07913 -0.03091 0.07408
Cl14 0.08199 -0.09161 -0.01408
Cl15 0.08255 -0.04864 -0.01237
Cl16 -0.00156 -0.03423 0.02929
Cl17 -0.07761 0.07227 0.00306
Cl18 0.06373 0.02491 -0.07079
Cl19 0.24836 0.07459 0.09151
Cl20 0.08732 -0.05158 -0.01817
Cl21 0.20311 0.07805 0.07435
Cl22 -0.23292 -0.04416 -0.11852
Cl23 0.22411 0.03628 0.11954
Cl24 -0.08840 0.02494 0.02365
Cl25 -0.11885 -0.06298 -0.05185
Cl26 0.21148 0.08580 0.09179
Cl27 -0.06022 -0.02499 0.06331
Cl28 0.08863 -0.01869 -0.03518
Nb1 -0.06474 -0.04488 -0.00998
Nb2 -0.00497 -0.00168 0.00727
Nb3 0.02917 0.02411 0.00985
Nb4 0.07205 0.04574 0.03110
Nb5 -0.09461 -0.05350 -0.03813
Ag1 0.04602 -0.00259 -0.01980
Ag2 0.03926 0.00472 -0.01785
Ag3 -0.02344 -0.00262 0.01035

strain yy +1%
b1 6×3×3 0.20492995 165.24577213 165.45070207
b2 6×3×3 -0.77829124 153.88402299 153.10573175
b3 6×3×3 -0.23366026 152.10825794 151.87459768
stress 0.4299 1.0628 0.3374 0.0320 -0.0092 -0.1395
Cl1 -0.00982 -0.04623 0.04455
Cl2 0.11660 -0.27796 -0.05811
Cl3 0.02694 0.04130 -0.05661
Cl4 -0.06358 0.19508 0.02229
Cl5 0.06998 0.05773 0.03719
Cl6 -0.03815 -0.05337 0.00438
Cl7 -0.01832 -0.02090 0.03179
Cl8 0.06918 0.05113 0.03725
Cl9 -0.00555 -0.04232 0.03776
Cl10 0.09826 -0.14082 -0.01119
Cl11 0.03589 0.05111 -0.00624
Cl12 0.09724 -0.25718 0.00683
Cl13 0.02271 0.02893 -0.03791
Cl14 -0.12217 0.27315 0.05010
Cl15 -0.09722 0.13938 0.01855
Cl16 0.00809 0.04845 -0.04385
Cl17 0.08059 -0.21919 -0.02914
Cl18 -0.02428 -0.03946 0.05568
Cl19 -0.06159 -0.05010 -0.03494
Cl20 -0.09990 0.14387 0.04296
Cl21 -0.06071 -0.03567 -0.02431
Cl22 0.04569 0.04308 0.02508
Cl23 -0.04604 -0.04503 -0.02895
Cl24 0.03731 -0.08475 -0.02633
Cl25 0.03732 0.07647 0.00658
Cl26 -0.07170 -0.06132 -0.03856
Cl27 0.02602 0.05020 -0.05822
Cl28 -0.04006 0.07001 0.04110
Nb1 0.00272 -0.01253 -0.00727
Nb2 -0.12420 0.14086 0.06531
Nb3 0.11402 -0.13184 -0.05784
Nb4 -0.01931 0.01424 0.02835
Nb5 -0.03147 0.06114 -0.03631
Ag1 0.03728 0.02462 -0.00528
Ag2 0.02667 0.02707 -0.00929
Ag3 -0.01845 -0.01918 0.01459

strain yy -1%
b1 6×3×3 0.20309841 165.24577213 165.44887054
b2 6×3×3 -0.77811776 153.88402299 153.10590523
b3 6×3×3 -0.23385284 152.10825794 151.87440510
stress -0.4632 -1.1474 -0.3564 -0.0452 0.0125 0.1627
Cl1 0.00841 0.05040 -0.04143
Cl2 -0.12956 0.29827 0.06572
Cl3 -0.02395 -0.03855 0.05388
Cl4 0.07303 -0.21272 -0.02733
Cl5 -0.06939 -0.05724 -0.03889
Cl6 0.04222 0.05268 -0.00144
Cl7 0.01549 0.02098 -0.03015
Cl8 -0.06755 -0.05412 -0.03783
Cl9 0.00428 0.04244 -0.04019
Cl10 -0.10976 0.14711 0.01343
Cl11 -0.03915 -0.05199 0.00708
Cl12 -0.10697 0.27293 -0.00731
Cl13 -0.01998 -0.02943 0.03756
Cl14 0.13390 -0.29109 -0.05622
Cl15 0.11152 -0.14594 -0.02070
Cl16 -0.01060 -0.05115 0.04461
Cl17 -0.08919 0.23516 0.03283
Cl18 0.02229 0.03973 -0.05396
Cl19 0.06200 0.05122 0.03569
Cl20 0.11040 -0.14966 -0.04811
Cl21 0.06655 0.03798 0.02870
Cl22 -0.04622 -0.04548 -0.02910
Cl23 0.04884 0.04770 0.03197
Cl24 -0.04174 0.10253 0.02280
Cl25 -0.03589 -0.08020 -0.00934
Cl26 0.07232 0.06144 0.04135
Cl27 -0.02645 -0.04871 0.05891
Cl28 0.04153 -0.08775 -0.03936
Nb1 -0.00229 0.01237 0.01354
Nb2 0.13277 -0.14567 -0.07579
Nb3 -0.12874 0.13396 0.06084
Nb4 0.02049 -0.01855 -0.04129
Nb5 0.02997 -0.06278 0.04732
Ag1 -0.04387 -0.03084 0.00783
Ag2 -0.02703 -0.03044 0.01208
Ag3 0.02231 0.02539 -0.01769

strain zz +1%
b1 6×3×3 0.20195021 165.24577213 165.44772234
b2 6×3×3 -0.77834430 153.88402299 153.10567869
b3 6×3×3 -0.23314779 152.10825794 151.87511015
stress 0.4351 0.3359 1.0546 -0.0757 -0.0890 0.0772
Cl1 -0.02155 -0.04167 0.13101
Cl2 0.01110 -0.03502 -0.00201
Cl3 0.08916 0.07683 -0.24041
Cl4 -0.02642 0.05990 0.00787
Cl5 0.07227 0.02977 0.06603
Cl6 -0.05204 -0.03525 -0.02323
Cl7 -0.11516 -0.03565 0.27865
Cl8 0.06803 0.03317 0.07386
Cl9 -0.02033 -0.04121 0.16199
Cl10 0.02492 -0.02387 -0.01322
Cl11 0.04436 0.04119 0.01560
Cl12 0.02261 -0.03750 -0.01577
Cl13 0.10340 0.03783 -0.25175
Cl14 -0.01198 0.03488 0.00103
Cl15 -0.02239 0.02225 0.01115
Cl16 0.01791 0.05226 -0.14338
Cl17 0.02667 -0.05654 -0.01343
Cl18 -0.09190 -0.06637 0.24257
Cl19 -0.07005 -0.02433 -0.05991
Cl20 -0.02194 0.02910 0.01117
Cl21 -0.06913 -0.02953 -0.06488
Cl22 0.09102 0.02177 0.08990
Cl23 -0.08960 -0.01879 -0.08665
Cl24 0.03627 -0.00826 -0.11279
Cl25 0.04377 0.04860 0.03993
Cl26 -0.06966 -0.03455 -0.06804
Cl27 0.08024 0.07631 -0.25000
Cl28 -0.04285 -0.00777 0.13009
Nb1 -0.03939 -0.03714 0.08724
Nb2 0.12440 -0.00678 -0.15822
Nb3 -0.10770 0.03037 0.12523
Nb4 0.04610 0.05384 -0.08765
Nb5 -0.04307 -0.08320 0.09481
Ag1 0.00385 -0.02585 0.01155
Ag2 0.00789 -0.03167 0.00750
Ag3 0.00119 0.03290 0.00415

strain zz -1%
b1 6×3×3 0.20610168 165.24577213 165.45187381
b2 6×3×3 -0.77800943 153.88402299 153.10601356
b3 6×3×3 -0.23439517 152.10825794 151.87386277
stress -0.4673 -0.3579 -1.1373 0.0857 0.1078 -0.0878
Cl1 0.02412 0.04746 -0.14228
Cl2 -0.01200 0.03468 0.00299
Cl3 -0.09496 -0.08105 0.25394
Cl4 0.02992 -0.06263 -0.00662
Cl5 -0.07239 -0.02890 -0.06767
Cl6 0.05722 0.03470 0.02581
Cl7 0.12356 0.03952 -0.29630
Cl8 -0.06672 -0.03541 -0.07457
Cl9 0.02341 0.04555 -0.17847
Cl10 -0.02615 0.02212 0.01445
Cl11 -0.04837 -0.04298 -0.01429
Cl12 -0.02171 0.03367 0.01601
Cl13 -0.11070 -0.04132 0.26989
Cl14 0.01133 -0.03298 -0.00155
Cl15 0.02604 -0.01939 -0.01072
Cl16 -0.02407 -0.05873 0.15802
Cl17 -0.02758 0.05646 0.01157
Cl18 0.09919 0.07291 -0.25727
Cl19 0.07136 0.02486 0.06038
Cl20 0.02212 -0.02684 -0.01151
Cl21 0.07618 0.03136 0.06937
Cl22 -0.09424 -0.02299 -0.09599
Cl23 0.09508 0.01974 0.09112
Cl24 -0.04002 0.00929 0.11868
Cl25 -0.04302 -0.05296 -0.04310
Cl26 0.07029 0.03461 0.07049
Cl27 -0.08867 -0.08188 0.26739
Cl28 0.04443 0.00698 -0.13945
Nb1 0.04409 0.03925 -0.08655
Nb2 -0.13507 0.00884 0.16267
Nb3 0.10989 -0.03494 -0.13397
Nb4 -0.05129 -0.05686 0.08288
Nb5 0.04299 0.08989 -0.09210
Ag1 -0.00828 0.02498 -0.01020
Ag2 -0.00704 0.03396 -0.00515
Ag3 0.00105 -0.03099 -0.00788

strain yz +2%
b1 6×3×3 0.20480326 165.24577213 165.45057538
b2 6×3×3 -0.77633662 153.88402299 153.10768637
b3 6×3×3 -0.23220057 152.10825794 151.87605736
stress 0.0924 0.0576 -0.1731 0.5810 0.1793 -0.0145
Cl1 -0.00520 0.06353 -0.05474
Cl2 0.04191 -0.09316 -0.06289
Cl3 -0.06239 -0.10908 0.14211
Cl4 -0.02452 0.03725 0.06772
Cl5 0.07041 0.07212 0.05331
Cl6 -0.02876 -0.02229 -0.06001
Cl7 0.05371 0.04571 -0.09775
Cl8 0.06284 0.08459 0.04875
Cl9 0.00996 0.07775 -0.08877
Cl10 0.01175 -0.03846 -0.05099
Cl11 0.03576 0.00695 0.07028
Cl12 0.01398 -0.01596 -0.06209
Cl13 -0.04497 -0.04170 0.08472
Cl14 -0.03960 0.07821 0.06129
Cl15 0.00249 0.04406 0.04537
Cl16 -0.00895 -0.07704 0.07447
Cl17 0.03353 -0.05764 -0.06758
Cl18 0.06223 0.10496 -0.13839
Cl19 -0.05530 -0.06425 -0.04706
Cl20 -0.02502 0.06405 0.06404
Cl21 -0.06230 -0.07957 -0.05509
Cl22 0.04809 0.04245 0.05795
Cl23 -0.04143 -0.04005 -0.05868
Cl24 -0.01545 -0.05708 -0.02162
Cl25 0.05872 0.01145 0.07954
Cl26 -0.07427 -0.08113 -0.06198
Cl27 -0.06908 -0.11328 0.15465
Cl28 0.02318 0.08138 -0.01166
Nb1 0.11357 0.04351 -0.07104
Nb2 -0.11616 0.08816 0.07541
Nb3 0.08345 -0.09811 -0.01450
Nb4 -0.13153 -0.00373 0.07781
Nb5 0.11501 0.03370 -0.10629
Ag1 -0.02979 -0.00427 -0.02493
Ag2 -0.02371 0.00787 -0.04185
Ag3 0.01786 0.00909 0.04049

strain yz -2%
b1 6×3×3 0.20319306 165.24577213 165.44896519
b2 6×3×3 -0.78006689 153.88402299 153.10395610
b3 6×3×3 -0.23531771 152.10825794 151.87294023
stress -0.1154 -0.0960 0.1491 -0.5769 -0.1750 0.0110
Cl1 0.00571 -0.05743 0.05418
Cl2 -0.04431 0.09720 0.06419
Cl3 0.05935 0.10817 -0.13642
Cl4 0.02807 -0.04612 -0.06886
Cl5 -0.07175 -0.07280 -0.05482
Cl6 0.03264 0.02468 0.06085
Cl7 -0.05439 -0.04599 0.09812
Cl8 -0.06343 -0.08845 -0.04906
Cl9 -0.00827 -0.07400 0.08043
Cl10 -0.01308 0.03853 0.05088
Cl11 -0.03793 -0.01140 -0.06577
Cl12 -0.01262 0.01433 0.06080
Cl13 0.04571 0.04061 -0.08410
Cl14 0.04000 -0.08022 -0.06182
Cl15 0.00193 -0.04264 -0.04513
Cl16 0.00414 0.07078 -0.06870
Cl17 -0.03477 0.06254 0.06690
Cl18 -0.05837 -0.10210 0.13271
Cl19 0.05720 0.06616 0.04733
Cl20 0.02657 -0.06536 -0.06470
Cl21 0.07156 0.08317 0.06009
Cl22 -0.04982 -0.04437 -0.06070
Cl23 0.04501 0.04193 0.05991
Cl24 0.01209 0.06045 0.02155
Cl25 -0.05608 -0.01951 -0.07992
Cl26 0.07736 0.08275 0.06480
Cl27 0.06288 0.11074 -0.14436
Cl28 -0.02155 -0.08486 0.00871
Nb1 -0.11300 -0.04211 0.07175
Nb2 0.11972 -0.07950 -0.08373
Nb3 -0.09427 0.08822 0.01798
Nb4 0.13201 0.00205 -0.08399
Nb5 -0.11920 -0.02681 0.10699
Ag1 0.02212 0.00452 0.02346
Ag2 0.02230 -0.00524 0.03981
Ag3 -0.01353 -0.00792 -0.03935

strain xz +2%
b1 6×3×3 0.20362221 165.24577213 165.44939433
b2 6×3×3 -0.77953071 153.88402299 153.10449228
b3 6×3×3 -0.23410378 152.10825794 151.87415416
stress 0.2328 -0.0364 -0.2260 0.1729 0.7925 0.0855
Cl1 0.04631 0.01391 -0.07872
Cl2 -0.02162 0.04368 0.02073
Cl3 -0.13619 -0.05808 0.16986
Cl4 0.00302 -0.00417 -0.02792
Cl5 0.18051 0.07295 0.13436
Cl6 -0.06394 -0.02184 -0.05775
Cl7 0.17822 0.04089 -0.23903
Cl8 0.16827 0.07204 0.12298
Cl9 0.05639 0.02240 -0.08554
Cl10 -0.02064 0.00116 0.03734
Cl11 0.05418 0.02961 0.04844
Cl12 -0.01518 0.00571 0.03387
Cl13 -0.16064 -0.04175 0.19848
Cl14 0.02315 -0.04073 -0.02241
Cl15 0.03391 0.01705 -0.03705
Cl16 -0.05480 -0.03035 0.08059
Cl17 -0.00844 0.01446 0.02957
Cl18 0.14204 0.05279 -0.17650
Cl19 -0.18338 -0.05132 -0.12408
Cl20 0.02905 -0.01172 -0.03951
Cl21 -0.13044 -0.04993 -0.10949
Cl22 0.20218 0.03481 0.18131
Cl23 -0.19561 -0.02639 -0.18714
Cl24 -0.06265 -0.01581 0.06860
Cl25 0.08547 0.07168 0.08195
Cl26 -0.16761 -0.07002 -0.12602
Cl27 -0.12829 -0.06167 0.16294
Cl28 0.08286 0.01702 -0.09537
Nb1 0.08931 0.09127 -0.05481
Nb2 -0.07925 -0.09401 0.25852
Nb3 -0.02296 0.05350 -0.20479
Nb4 -0.17194 -0.10762 0.03898
Nb5 0.18353 0.09453 -0.04499
Ag1 0.05859 -0.05165 0.03119
Ag2 0.04842 -0.03658 0.02246
Ag3 -0.04181 0.02417 -0.01105

strain xz -2%
b1 6×3×3 0.20436634 165.24577213 165.45013846
b2 6×3×3 -0.77687971 153.88402299 153.10714328
b3 6×3×3 -0.23347459 152.10825794 151.87478335
stress -0.2891 0.0066 0.1671 -0.1815 -0.7997 -0.1075
Cl1 -0.04520 -0.01037 0.07508
Cl2 0.01922 -0.04388 -0.01849
Cl3 0.13186 0.05554 -0.15769
Cl4 0.00177 0.00093 0.02602
Cl5 -0.19298 -0.08016 -0.14041
Cl6 0.07527 0.02648 0.06378
Cl7 -0.16889 -0.03645 0.21839
Cl8 -0.17802 -0.08300 -0.12643
Cl9 -0.05432 -0.02165 0.07546
Cl10 0.01769 -0.00322 -0.03419
Cl11 -0.06316 -0.03722 -0.04983
Cl12 0.01502 -0.00949 -0.03211
Cl13 0.15285 0.03848 -0.17954
Cl14 -0.02238 0.04294 0.02098
Cl15 -0.02864 -0.01362 0.03526
Cl16 0.05028 0.02727 -0.07363
Cl17 0.00579 -0.01371 -0.02852
Cl18 -0.13593 -0.04763 0.16264
Cl19 0.19759 0.05857 0.12844
Cl20 -0.02652 0.01387 0.03720
Cl21 0.14801 0.06012 0.11985
Cl22 -0.22436 -0.04303 -0.19695
Cl23 0.21958 0.03404 0.20313
Cl24 0.05585 0.01887 -0.06514
Cl25 -0.09129 -0.08359 -0.08808
Cl26 0.17936 0.07762 0.13209
Cl27 0.12164 0.05861 -0.14885
Cl28 -0.07854 -0.01975 0.08892
Nb1 -0.08992 -0.08961 0.05292
Nb2 0.06133 0.09882 -0.25611
Nb3 0.03258 -0.06074 0.19678
Nb4 0.17342 0.10517 -0.03972
Nb5 -0.19220 -0.08795 0.04381
Ag1 -0.06305 0.05106 -0.03241
Ag2 -0.04664 0.03877 -0.02357
Ag3 0.04294 -0.02208 0.01094

strain xy +2%
b1 6×3×3 0.20694479 165.24577213 165.45271692
b2 6×3×3 -0.78000663 153.88402299 153.10401636
b3 6×3×3 -0.23366911 152.10825794 151.87458883
stress 0.1572 -0.3354 0.1527 -0.0210 0.0920 0.7920
Cl1 -0.03712 -0.02279 0.02170
Cl2 -0.17384 0.23861 0.05432
Cl3 0.04256 0.04579 -0.05246
Cl4 0.11963 -0.14121 -0.03403
Cl5 0.14700 0.12342 0.06142
Cl6 -0.06043 -0.05917 -0.02472
Cl7 -0.05477 -0.02393 0.05274
Cl8 0.14661 0.14220 0.05729
Cl9 -0.03682 -0.01710 0.01165
Cl10 -0.12610 0.18149 0.00514
Cl11 0.05892 0.05901 0.03331
Cl12 -0.16170 0.19587 -0.00153
Cl13 0.06151 0.02158 -0.06159
Cl14 0.18382 -0.24450 -0.05126
Cl15 0.11079 -0.15714 0.00734
Cl16 0.03205 0.02853 -0.02404
Cl17 -0.13965 0.18475 0.04132
Cl18 -0.04539 -0.03292 0.04822
Cl19 -0.14560 -0.10487 -0.04959
Cl20 0.11863 -0.18655 -0.03796
Cl21 -0.10458 -0.11474 -0.03718
Cl22 0.10931 0.08012 0.04952
Cl23 -0.09528 -0.07644 -0.04501
Cl24 -0.05010 0.09381 -0.00838
Cl25 0.09733 0.05530 0.06591
Cl26 -0.15039 -0.12972 -0.06726
Cl27 0.04702 0.04042 -0.05757
Cl28 0.04209 -0.09073 0.01686
Nb1 0.07568 0.03574 0.11994
Nb2 0.09368 -0.25923 -0.13167
Nb3 -0.16942 0.23005 0.10312
Nb4 -0.07974 -0.11383 -0.12912
Nb5 0.13977 -0.03866 0.11751
Ag1 0.00450 0.04719 -0.04256
Ag2 0.00749 0.03941 -0.02517
Ag3 -0.00744 -0.02977 0.01377

strain xy -2%
b1 6×3×3 0.20117050 165.24577213 165.44694263
b2 6×3×3 -0.77640687 153.88402299 153.10761612
b3 6×3×3 -0.23388523 152.10825794 151.87437271
stress -0.2155 0.2688 -0.1768 0.0051 -0.1005 -0.7799
Cl1 0.03774 0.02495 -0.01950
Cl2 0.16186 -0.21730 -0.04684
Cl3 -0.04195 -0.04261 0.05097
Cl4 -0.11101 0.12632 0.02942
Cl5 -0.15820 -0.12686 -0.06914
Cl6 0.06893 0.06139 0.02863
Cl7 0.05382 0.02335 -0.05156
Cl8 -0.15834 -0.14855 -0.06385
Cl9 0.03788 0.01739 -0.01370
Cl10 0.11009 -0.17106 -0.00231
Cl11 -0.06682 -0.06424 -0.03372
Cl12 0.15279 -0.17822 0.00202
Cl13 -0.06083 -0.02059 0.06274
Cl14 -0.17169 0.22336 0.04472
Cl15 -0.09426 0.14798 -0.01052
Cl16 -0.03703 -0.03022 0.02530
Cl17 0.13173 -0.16878 -0.03732
Cl18 0.04618 0.03284 -0.04772
Cl19 0.15576 0.10703 0.05466
Cl20 -0.10548 0.17787 0.03079
Cl21 0.12120 0.12005 0.04690
Cl22 -0.11564 -0.08010 -0.05562
Cl23 0.10305 0.07611 0.04974
Cl24 0.04166 -0.08190 0.00484
Cl25 -0.10155 -0.06550 -0.06925
Cl26 0.16393 0.13542 0.07582
Cl27 -0.05081 -0.03958 0.05975
Cl28 -0.03640 0.07839 -0.01551
Nb1 -0.07902 -0.03858 -0.11688
Nb2 -0.07835 0.25458 0.12522
Nb3 0.15002 -0.22385 -0.10250
Nb4 0.08310 0.11539 0.12158
Nb5 -0.14487 0.03417 -0.11017
Ag1 -0.01124 -0.05286 0.04210
Ag2 -0.00840 -0.04363 0.02605
Ag3 0.01213 0.03782 -0.01513
```

A change of one cycle is a polarisation of one electron's charge times that vector over the volume. For the strain zz the phases change by -0.00415, -0.00033, 0.00125 over 2%. Multiplying by the unstrained vectors, dividing by 916.42 Å³ and by the strain, and taking 1 e/Å² as 16.022 C/m² gives -0.024, -0.003, 0.015 C/m² along x, y and z. Here and below a 3×6 matrix has the polarisation along x, y and z as rows and the strains xx, yy, zz, yz, xz and xy as columns. With the atoms held, and averaged over the symmetry, the piezoelectric tensor e in C/m² is:

```
 0.012   0.010  -0.024   0.009  -0.006   0.011
 0.009  -0.002  -0.003   0.018  -0.013  -0.017
-0.017   0.002   0.015   0.018  -0.004   0.001
```

Real atoms don't stay put. The strain's forces on them, Λ, shift them by Φ⁻¹Λ, where Φ is the force constants, and the Born charges turn those shifts into a polarisation. The shifts, in Å for a strain of 1, are the following for one atom of each site, along x, y and z:

| Site | xx | yy | zz | yz | xz | xy |
| --- | --- | --- | --- | --- | --- | --- |
| Cl1 | -0.15 -0.04 -1.10 | 1.02 -0.74 -0.34 | 0.72 -0.49 1.03 | 0.21 0.43 -0.25 | 0.17 -0.10 -0.71 | -0.39 -0.07 0.11 |
| Cl2 | 1.12 0.14 -0.13 | -0.60 -3.37 0.48 | -0.66 -0.31 0.22 | 0.70 0.79 -0.38 | -1.22 -0.02 0.25 | -0.80 0.44 0.80 |
| Cl3 | 1.97 -0.41 -0.68 | 0.62 -0.21 -0.76 | -0.32 0.53 -2.55 | -0.04 -0.69 0.49 | -1.67 0.62 0.35 | 0.12 0.03 -0.26 |
| Cl4 | -0.29 0.07 -1.24 | 0.55 1.27 -0.48 | 0.02 -0.04 -0.04 | -0.38 -0.22 1.06 | -0.55 0.26 -0.11 | 1.12 -0.47 -0.28 |
| Cl5 | 0.96 -0.36 1.69 | -0.24 0.59 0.49 | 0.37 -0.22 1.35 | -0.35 0.99 0.37 | 1.42 -0.56 1.41 | 0.27 1.18 0.22 |
| Cl6 | -1.98 -0.50 0.48 | -1.07 -0.45 1.91 | -0.21 -0.49 0.51 | 0.04 -0.64 -0.33 | 0.24 0.18 -0.62 | -0.30 -0.97 -0.12 |
| Cl7 | -1.41 -0.57 -0.44 | -0.03 -0.47 0.48 | 0.36 -0.25 2.41 | 0.41 1.28 -0.32 | 0.22 0.20 -0.48 | -0.45 0.22 0.13 |
| Cl8 | 1.22 0.35 0.23 | 0.08 -0.32 -0.36 | 0.49 -0.47 0.77 | -0.04 1.94 0.12 | 0.27 -0.56 0.93 | 0.08 1.44 -0.23 |
| Cl9 | -0.87 -0.35 -1.11 | 1.63 -1.30 -0.54 | 0.69 -0.37 1.57 | 0.25 0.62 -0.64 | 1.53 -0.16 -0.26 | -0.06 -0.16 0.11 |
| Cl10 | 1.96 0.40 0.24 | 1.00 -1.41 -0.95 | 1.05 0.44 -0.20 | 0.53 -0.01 -0.98 | -0.17 0.14 -0.04 | 0.07 0.84 0.74 |
| Cl11 | 2.10 0.04 -0.77 | 0.92 0.02 -1.63 | 0.30 0.16 -0.45 | -0.17 0.98 0.60 | -0.17 0.06 0.71 | 0.46 1.03 -0.19 |
| Cl12 | 1.15 -0.40 -0.68 | -0.33 -3.10 -0.43 | 0.26 0.06 -1.29 | 0.89 0.32 -0.47 | -0.88 0.23 -0.01 | -0.97 0.51 0.37 |
| Cl13 | 1.15 0.63 0.55 | -0.98 0.13 -0.39 | -1.10 0.56 -2.11 | -0.51 -1.13 0.41 | -0.83 -0.40 0.33 | -0.09 -0.43 -0.13 |
| Cl14 | -1.02 0.09 0.37 | 0.04 3.69 -0.21 | 0.11 1.01 0.01 | -0.78 -0.54 0.57 | 0.52 0.03 -0.46 | 0.33 -0.69 -0.61 |
| Cl15 | -1.70 -0.58 0.50 | -0.08 2.17 1.02 | -0.38 -0.51 0.82 | -0.49 0.09 0.66 | 1.29 -0.02 0.02 | 0.91 -0.49 -0.43 |
| Cl16 | 0.47 -0.20 1.18 | -0.90 0.44 0.60 | -0.43 0.32 -1.09 | -0.23 -0.66 0.61 | 0.09 0.09 0.74 | 0.62 0.03 -0.10 |
| Cl17 | 0.39 -0.51 1.26 | -0.76 -1.85 0.81 | -0.02 -0.12 0.09 | 0.12 0.05 -0.44 | 0.62 -0.16 0.02 | -1.03 0.55 0.50 |
| Cl18 | -1.91 -0.15 0.70 | -0.34 -0.21 1.33 | 0.51 -0.25 2.79 | -0.37 1.10 -0.15 | 1.70 -0.64 -0.41 | -0.48 0.00 0.08 |
| Cl19 | -1.15 0.04 -1.47 | 0.35 -0.91 -0.55 | -0.24 0.18 -1.38 | 0.30 -1.19 -0.10 | -1.22 0.59 -1.27 | -0.46 -1.03 0.05 |
| Cl20 | -1.62 -0.38 -1.15 | 0.07 1.30 0.26 | -0.37 -0.60 -0.43 | 0.28 0.17 0.93 | 0.37 0.07 0.17 | 0.93 -0.76 -0.60 |
| Cl21 | -1.66 0.13 0.00 | -1.45 0.93 0.72 | -1.36 0.93 0.01 | -0.21 -1.58 0.02 | -0.80 0.31 -0.92 | -0.63 -1.61 0.34 |
| Cl22 | 1.61 0.07 0.82 | -0.33 1.52 -0.61 | 0.11 -0.34 0.36 | -0.39 0.64 0.19 | 0.50 -0.53 0.92 | -0.13 1.37 -0.15 |
| Cl23 | -1.55 -0.05 -0.68 | -0.73 -1.72 0.82 | -0.83 0.76 0.08 | 0.08 -0.43 0.04 | -1.23 0.51 -1.05 | -0.43 -1.67 0.15 |
| Cl24 | 1.15 0.27 0.03 | -0.92 -1.07 0.09 | -0.73 0.16 -1.58 | -0.16 -0.46 -0.09 | -0.84 -0.32 0.47 | -0.56 0.46 0.17 |
| Cl25 | 0.65 1.14 0.43 | 0.48 1.33 -0.93 | 0.09 0.43 0.31 | 0.37 0.35 0.58 | 0.93 -0.02 0.53 | 0.41 1.36 0.60 |
| Cl26 | -0.33 -0.04 -2.23 | 0.25 -0.62 -0.40 | 0.56 -0.72 -1.09 | 0.43 -0.72 -0.43 | -0.86 0.27 -0.39 | 0.53 -1.60 -0.16 |
| Cl27 | 2.67 0.24 -0.10 | 0.14 0.91 -0.67 | 0.03 0.03 -2.56 | 0.18 -0.56 0.48 | -1.45 0.29 0.33 | 0.98 0.14 0.13 |
| Cl28 | -1.31 -0.12 -0.05 | -0.43 1.09 0.23 | 0.24 0.31 2.00 | -0.16 0.69 0.21 | 0.41 0.19 -0.57 | -0.12 -0.68 0.02 |
| Nb1 | 0.37 0.23 -0.72 | 0.53 -0.02 -0.61 | 0.38 -0.05 -0.50 | 0.30 0.04 -0.05 | -0.04 0.14 0.04 | 0.45 -0.03 0.14 |
| Nb2 | -0.13 -0.06 -0.12 | -0.27 -1.23 0.20 | -0.01 -0.06 0.40 | 0.16 0.91 -0.17 | -0.61 0.10 0.09 | -0.18 -0.10 -0.04 |
| Nb3 | 0.15 0.21 0.44 | -0.95 1.18 0.14 | -0.73 0.67 0.01 | -0.37 -0.65 0.13 | -0.17 -0.16 -0.23 | -0.44 -0.16 0.08 |
| Nb4 | -0.36 -0.27 0.92 | -0.80 -0.02 1.16 | 0.08 -0.05 0.79 | -0.22 -0.11 0.25 | 0.80 -0.21 0.21 | 0.01 0.08 0.06 |
| Nb5 | 0.46 -0.21 -0.85 | 0.70 -0.57 -0.76 | 0.04 -0.13 -0.73 | 0.10 0.03 0.06 | -0.63 0.27 -0.17 | -0.04 -0.01 -0.07 |
| Ag1 | -2.17 0.72 3.33 | 2.41 2.18 -0.90 | 0.40 -1.06 0.14 | -0.51 -2.09 -2.89 | 2.06 -0.82 0.10 | 0.01 0.78 -1.28 |
| Ag2 | -1.35 0.14 2.46 | 1.44 2.32 0.18 | 0.37 -1.39 -0.55 | -0.31 -0.61 -2.20 | 1.15 -0.47 0.59 | -0.44 1.03 -0.67 |
| Ag3 | 1.43 0.29 -2.13 | -1.04 -1.49 0.61 | 0.22 1.37 0.87 | 0.33 0.87 2.12 | -0.98 0.61 -0.50 | 0.70 -0.56 0.49 |

They add this to e, in C/m²:

```
-0.029  -0.003   0.024  -0.032  -0.001  -0.026
 0.052   0.031   0.015  -0.058  -0.010   0.037
 0.132   0.030   0.022  -0.100  -0.006  -0.029
```

So the whole tensor is:

```
-0.017   0.007   0.001  -0.023  -0.006  -0.015
 0.062   0.030   0.012  -0.040  -0.023   0.020
 0.115   0.032   0.036  -0.081  -0.010  -0.028
```

Its largest entry has a size of 0.12 ± 0.01 C/m². Worked out again, it changes by 0.001 with every frequency raised by 0.15%, as the tests moved the first frozen mode, with its noise added in quadrature.

The same shifts lower the elastic constants by ΛᵀΦ⁻¹Λ/V, from a mean of 110.3 GPa for C₁₁, C₂₂ and C₃₃ with the atoms held to 25.0. At zero field, in GPa, they are:

```
24.1   9.5   8.8  -0.8  -0.8   0.5
 9.5  23.6  11.6  -1.5  -0.6   0.6
 8.8  11.6  27.2   3.1  -0.8  -0.4
-0.8  -1.5   3.1   8.5  -0.2  -0.8
-0.8  -0.6  -0.8  -0.2   5.1  -1.2
 0.5   0.6  -0.4  -0.8  -1.2   5.4
```

The response to a stress is d = e C⁻¹, in pC/N:

```
 -1.12    0.32    0.51   -3.33   -2.19   -3.60
  2.23   -0.19    0.25   -4.53   -3.74    2.12
  4.61   -1.86    1.67  -10.84   -3.35   -7.66
```

Over all directions, the largest longitudinal coefficient, the charge on two faces for a force across them, is 6.8 ± 0.2 pC/N, along (-0.32, -0.66, -0.68). Worked out again, it changes by 0.19 with every frequency raised by 0.15%, as the tests moved the first frozen mode, with its noise added in quadrature; by 0.03 with the Born charges raised by the program's estimate of their error. In quadrature those give 0.19. The strained cells' mesh, cutoff and step weren't tested, and aren't in these error bars. In Kelvin's form, which doubles the shear constants, the lowest eigenvalue of the elastic constants is 7.9 GPa.

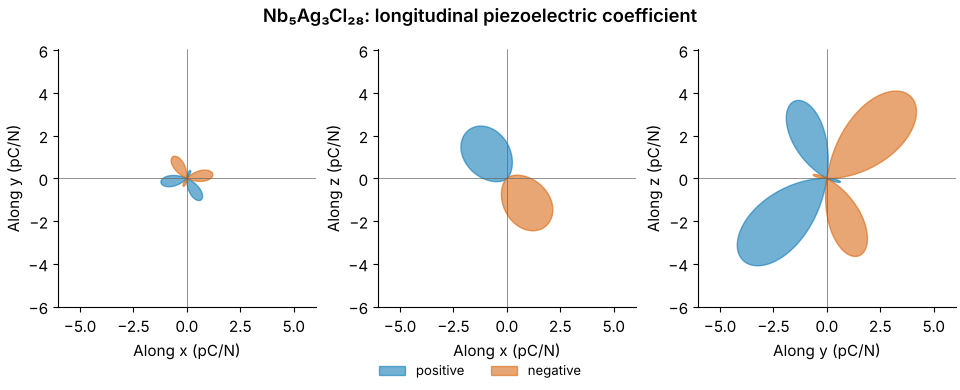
The longitudinal piezoelectric coefficient of polymorph S2 of Nb5Ag3Cl28 in the three Cartesian planes. The distance from the centre is its size along that direction, and the colour its sign. A plane that looks empty has almost none.

## Polarisation

The point group 1 is polar. A polarisation has a meaning only against a non-polar reference, and the nearest centrosymmetric arrangement that was found in this cell needs an atom to move by 1.84 Å, so none is given.

## Second harmonics

Third-order perturbation theory in r²SCAN gives the electrons' static second-order susceptibility, half of which is the second-harmonic tensor. In pm/V, with the harmonic's polarisation as rows and the pump's pairs xx, yy, zz, yz, xz and xy as columns, it returned the susceptibility:

```
 -3.1378    1.4122    2.6589   -0.5977   -6.3791   -0.4939
 -0.4939  -15.1224    5.2916    3.6257   -0.5977    1.4122
 -6.3791    3.6257    0.2750    5.2916    2.6589   -0.5977
```

Halved and averaged over the symmetry, that is:

```
-1.569   0.706   1.329  -0.299  -3.190  -0.247
-0.247  -7.561   2.646   1.813  -0.299   0.706
-3.190   1.813   0.138   2.646   1.329  -0.299
```

The largest static second-harmonic coefficient is d₂₂ = -7.5612 ± 0.0007 pm/V, and the root mean square for a powder is 4.13. That error bar is the program's own estimate, and leaves out the cutoff and the relaxation's tolerance, which can matter more. These are the limits at long wavelength. The indices' dispersion, which decides whether the phases can be matched, isn't included.

The error bars are numerical, and rounded up. They leave out the functional's own error, which is usually the larger, and all effects of temperature.

These are this log's own runs. The modes and the unstrained crystal's tensors are from those of the earlier logs, whose wall times name their builds.

```
Our DFT code, r²SCAN+rVV10, the stress and forces of a strained cell: 36 atoms (P1 at rest), 6×3×3 k-points, 500 eV, 26 s (median of 12 runs) on one NVIDIA H100 GPU
```

## Limits

All values are at 0 K, for a single domain.
